# The orderings of Ge2Bi3Sb3F32 on framework F2

The nominal charges in Ge2Bi3Sb3F32 are Ge +4, Bi +3, Sb +5 and F -1. This lists ways in which its elements can be arranged on one framework, each relaxed, atoms and cell together. These energies come from a learned interatomic potential, not from DFT, and are for static structures at zero pressure.

Framework F2 was taken from state S2. In its cell of 40 atoms, Ge and Sb share sites, which gives 10 arrangements. With the shared sites taken as alike it has space group P1, and 1 symmetry operations map the cell on itself. Symmetry leaves 10 distinct ones, and all were relaxed.

The mean cell, in Å and degrees: a 8.200, b 9.257, c 9.533, α 80.4, β 63.7, γ 67.9
Its other atoms, in fractional coordinates:
Bi 0.855 0.446 0.602
Bi 0.794 0.111 0.381
Bi 0.381 0.351 0.976
F 0.768 0.780 0.213
F 0.915 0.086 0.084
F 0.796 0.840 0.867
F 0.626 0.306 0.062
F 0.502 0.320 0.496
F 0.545 0.102 0.317
F 0.142 0.485 0.584
F 0.253 0.298 0.255
F 0.602 0.453 0.811
F 0.115 0.085 0.284
F 0.321 0.448 0.756
F 0.742 0.719 0.663
F 0.100 0.787 0.984
F 0.053 0.517 0.070
F 0.464 0.060 0.098
F 0.143 0.245 0.951
F 0.844 0.481 0.928
F 0.286 0.577 0.120
F 0.565 0.004 0.594
F 0.011 0.841 0.280
F 0.595 0.128 0.800
F 0.434 0.905 0.885
F 0.383 0.886 0.366
F 0.589 0.550 0.536
F 0.816 0.336 0.205
F 0.886 0.949 0.578
F 0.411 0.576 0.355
F 0.826 0.261 0.518
F 0.178 0.161 0.512
F 0.219 0.717 0.635
F 0.942 0.222 0.804
F 0.963 0.578 0.354
The shared sites:
1 0.329 0.086 0.312
2 0.887 0.283 0.000
3 0.356 0.530 0.554
4 0.020 0.693 0.167
5 0.665 0.917 0.747

Each line gives the elements on the shared sites in that order, the space group before relaxing if it isn't P1, the number of arrangements that symmetry makes the same as this one, the relaxed volume in Å³/atom, and the energy in meV per atom above the lowest state of Ge2Bi3Sb3F32 that the search found. 

Sb Ge Sb Ge Sb, ×1, 14.86, +12.8
Sb Ge Ge Sb Sb, ×1, 14.95, +13.6
Ge Ge Sb Sb Sb, ×1, 14.77, +0.2
Sb Ge Sb Sb Ge, ×1, 14.92, +10.0
Ge Sb Sb Ge Sb, ×1, 14.80, +9.8
Ge Sb Ge Sb Sb, ×1, 15.14, +18.9
Sb Sb Ge Ge Sb, ×1, 15.14, +21.1
Sb Sb Sb Ge Ge, ×1, 15.11, +15.3
Sb Sb Ge Sb Ge, ×1, 15.34, +15.8
Ge Sb Sb Sb Ge, ×1, 15.00, +12.3

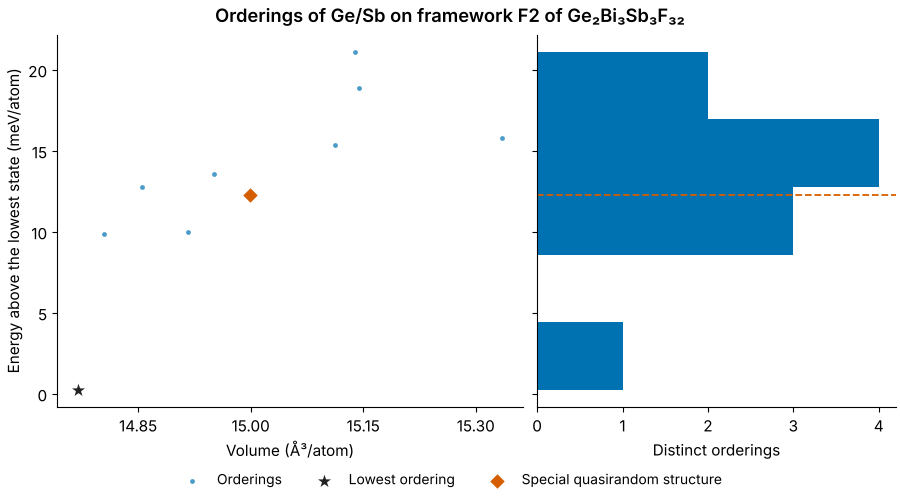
The 10 distinct orderings of Ge/Sb in the 40-atom cell of framework F2 lie from +0.2 to +21.1 meV/atom once relaxed. The special quasirandom structure lies at +12.2. The mean over all arrangements is +13.0.
